# Powder patterns and thermal motion: Fr3Pd5, polymorph S53

DFT here is VASP in r²SCAN+rVV10.

Fr3Pd5 is treated as an alloy, with no charges.

The potential here is PET-MAD (pet-mad-s v1.6.0), an open one that learned r²SCAN and covers these elements. It has no spin–orbit coupling, and no bar covers that. Fr is given a mass of 223.02, and the heat and damage of radioactive decay are left out.

A powder pattern is how a laboratory would recognise the phase. The lines' places follow from the cell by Bragg's law, λ = 2d sin θ, and their strengths from the structure factor F = Σ f·exp(−2π² g·U·g)·exp(2πi g·r), summed over the atoms. Here g is the reciprocal vector of length 1/d, r an atom's place, U its tensor of mean square displacements, and f its scattering strength. For X-rays f starts at the atomic number and falls with sin θ/λ, and for neutrons it's a fixed length, which doesn't grow with the atomic number. Both come from standard tables for neutral, natural atoms. The wavelength is set to λ = 1.5406 Å (copper Kα₁) throughout.

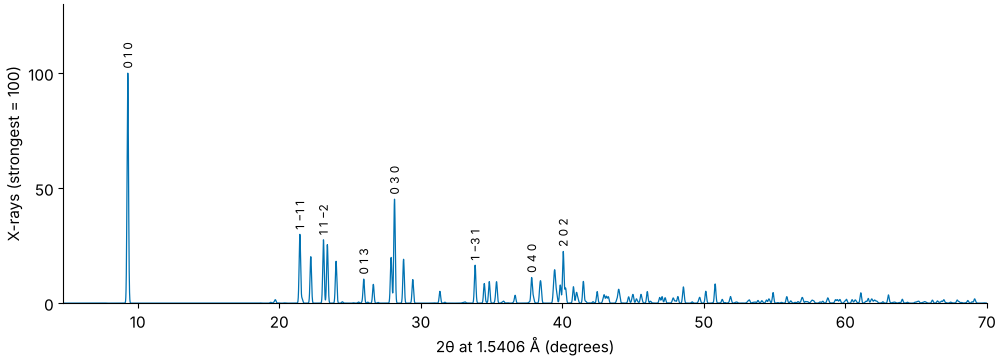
The calculated powder pattern of S53, for X-rays. Lines are given a full width of 0.12°, and some strong peaks are labelled, in the conventional cell of S53, by the reflection that adds the most at their top.

## Polymorph S53

DFT's static cell, in P1, has a = 5.221, b = 9.538 and c = 11.535 Å, with α = 94.8°, β = 97.5° and γ = 90.1°. No thermal expansion could be calculated for it, so that cell is used, and a warm sample's lines would shift.

### Thermal motion

An atom of mass m has U = Σ E·e·e*/(m·ω²), averaged over the mesh's wave vectors and summed over the branches, where E is a mode's energy with its zero-point part and e the atom's part of its eigenvector. These come from PET-MAD's harmonic phonons, on a mesh of 16×8×8. A finite mesh misses a little of the longest waves' motion. At 300 K the distinct sites have the following, in Å², with B = 8π²U for the mean.

| Element and Wyckoff letter | x | y | z | Least U | Middle | Greatest | Mean U | B |
| --- | --- | --- | --- | --- | --- | --- | --- | --- |
| Pd a | 0.4417 | 0.5094 | 0.3218 | 0.0077 | 0.0088 | 0.0346 | 0.0171 | 1.35 |
| Pd a | 0.8453 | 0.4964 | 0.9205 | 0.0071 | 0.0083 | 0.0397 | 0.0183 | 1.45 |
| Pd a | 0.2446 | 0.4790 | 0.5208 | 0.0071 | 0.0087 | 0.0688 | 0.0282 | 2.22 |
| Pd a | 0.0487 | 0.5116 | 0.7227 | 0.0074 | 0.0098 | 0.0336 | 0.0169 | 1.34 |
| Pd a | 0.6487 | 0.5027 | 0.1230 | 0.0073 | 0.0085 | 0.0336 | 0.0165 | 1.30 |
| Pd a | 0.1472 | 0.4494 | 0.1191 | 0.0073 | 0.0082 | 0.0349 | 0.0168 | 1.33 |
| Pd a | 0.5472 | 0.4391 | 0.7179 | 0.0076 | 0.0100 | 0.0352 | 0.0176 | 1.39 |
| Pd a | 0.7439 | 0.4708 | 0.5200 | 0.0070 | 0.0088 | 0.0616 | 0.0258 | 2.04 |
| Pd a | 0.9400 | 0.4421 | 0.3170 | 0.0076 | 0.0089 | 0.0359 | 0.0175 | 1.38 |
| Pd a | 0.3444 | 0.4578 | 0.9179 | 0.0071 | 0.0082 | 0.0395 | 0.0183 | 1.44 |
| Fr a | 0.9406 | 0.7683 | 0.3929 | 0.0243 | 0.0299 | 0.1022 | 0.0521 | 4.12 |
| Fr a | 0.7118 | 0.1818 | 0.0086 | 0.0235 | 0.0394 | 0.0899 | 0.0509 | 4.02 |
| Fr a | 0.4229 | 0.1822 | 0.3466 | 0.0248 | 0.0389 | 0.1055 | 0.0564 | 4.45 |
| Fr a | 0.5552 | 0.7670 | 0.7198 | 0.0236 | 0.0435 | 0.0488 | 0.0386 | 3.05 |
| Fr a | 0.0429 | 0.1840 | 0.6761 | 0.0218 | 0.0471 | 0.0680 | 0.0456 | 3.60 |
| Fr a | 0.2262 | 0.7710 | 0.0551 | 0.0233 | 0.0378 | 0.1240 | 0.0617 | 4.87 |

| T (K) | Mean U of Pd | Mean U of Fr |
| --- | --- | --- |
| 0 | 0.0019 | 0.0025 |
| 100 | 0.0067 | 0.0171 |
| 200 | 0.0130 | 0.0340 |
| 300 | 0.0193 | 0.0509 |
| 400 | 0.0256 | 0.0678 |
| 600 | 0.0384 | 0.1017 |
| 900 | 0.0575 | 0.1525 |

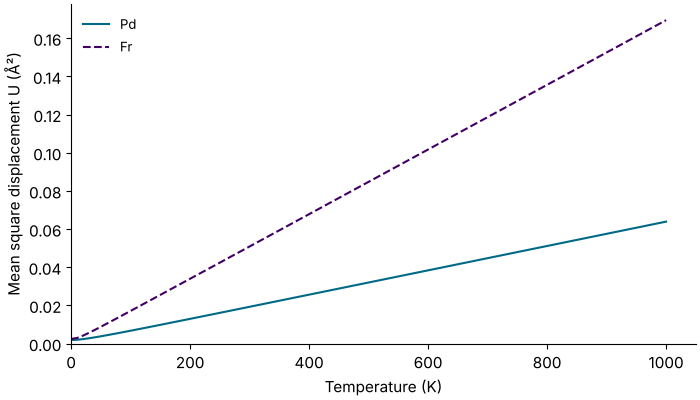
The harmonic mean square displacement along one direction in S53, averaged over directions and over each element's atoms. What remains at 0 K is zero-point motion.

### The strongest X-ray line, worked through

For 0 1 0, d = 9.5033 Å, so 2θ = 9.30° and sin θ/λ = 0.0526 per Å. Each element's sum is over its atoms in the calculated cell of 16, and holds their phases and thermal factors.

| Element | f (electrons) | Sum, real part | Imaginary part |
| --- | --- | --- | --- |
| Pd | 45.15 | −9.659 | 1.478 |
| Fr | 85.16 | 1.576 | −0.243 |

Adding f times each sum gives |F| = 305.4 electrons. The line's strength is |F|² times the number of equivalent reflections, 2, times the Lorentz and polarisation factor (1 + cos²2θ)/(sin²θ·cos θ) = 301.4.

### Lines

From 2θ = 3.1° to 70°, 92 distinct reflections reach 1% of the strongest for X-rays. Reflections that overlap are listed apart.

| h k l | d (Å) | 2θ (°) | Equivalents | X-ray F (electrons) | X-ray strength (strongest = 100) |
| --- | --- | --- | --- | --- | --- |
| 0 1 0 | 9.5033 | 9.30 | 2 | 305.4 | 100.0 |
| 1 0 1 | 4.4969 | 19.73 | 2 | 79.7 | 1.5 |
| 1 −1 1 | 4.1376 | 21.46 | 2 | 391.5 | 29.9 |
| 1 0 −2 | 4.1078 | 21.62 | 2 | 99.2 | 1.9 |
| 1 1 1 | 3.9957 | 22.23 | 2 | 333.7 | 20.2 |
| 1 1 −2 | 3.8429 | 23.13 | 2 | 406.3 | 27.5 |
| 0 0 3 | 3.7984 | 23.40 | 2 | 395.4 | 25.4 |
| −1 1 2 | 3.7023 | 24.02 | 2 | 343.7 | 18.2 |
| 0 1 3 | 3.4276 | 25.97 | 2 | 282.3 | 10.4 |
| 1 −2 1 | 3.3422 | 26.65 | 2 | 256.6 | 8.2 |
| 1 2 1 | 3.1950 | 27.90 | 2 | 401.9 | 18.1 |
| 1 2 −2 | 3.1893 | 27.95 | 2 | 156.2 | 2.7 |
| 0 3 0 | 3.1678 | 28.15 | 2 | 640.3 | 45.2 |
| 0 2 −3 | 3.0988 | 28.79 | 2 | 426.1 | 19.1 |
| −1 2 2 | 3.0318 | 29.44 | 2 | 319.1 | 10.2 |
| 0 2 3 | 2.8506 | 31.36 | 2 | 241.6 | 5.1 |
| 1 −3 1 | 2.6465 | 33.84 | 2 | 469.2 | 16.3 |
| 2 0 −1 | 2.5983 | 34.49 | 2 | 345.7 | 8.5 |
| 1 3 −2 | 2.5729 | 34.84 | 2 | 366.8 | 9.4 |
| 0 3 −3 | 2.5419 | 35.28 | 2 | 128.0 | 1.1 |
| 1 3 1 | 2.5364 | 35.36 | 2 | 364.6 | 9.0 |
| −1 3 2 | 2.4487 | 36.67 | 2 | 233.3 | 3.4 |
| 0 4 0 | 2.3758 | 37.84 | 2 | 434.8 | 11.0 |
| 1 0 4 | 2.3685 | 37.96 | 2 | 209.4 | 2.5 |
| 1 −1 4 | 2.3409 | 38.42 | 2 | 332.2 | 6.2 |
| 0 3 3 | 2.3366 | 38.50 | 2 | 339.0 | 6.4 |
| 2 2 −1 | 2.2858 | 39.39 | 2 | 291.4 | 4.5 |
| 2 0 −3 | 2.2821 | 39.45 | 2 | 411.6 | 9.0 |
| 0 0 5 | 2.2790 | 39.51 | 2 | 340.3 | 6.1 |
| −2 2 1 | 2.2737 | 39.61 | 2 | 268.4 | 3.8 |
| 0 1 −5 | 2.2604 | 39.85 | 2 | 341.3 | 6.0 |
| 1 1 4 | 2.2578 | 39.90 | 2 | 207.1 | 2.2 |
| 2 0 2 | 2.2484 | 40.07 | 2 | 659.1 | 22.2 |
| 2 1 −3 | 2.2393 | 40.24 | 2 | 348.9 | 6.2 |
| 2 −1 2 | 2.2105 | 40.79 | 2 | 374.7 | 6.9 |
| −2 1 3 | 2.1993 | 41.00 | 2 | 300.1 | 4.4 |
| 1 0 −5 | 2.1942 | 41.10 | 2 | 193.9 | 1.8 |
| 1 1 −5 | 2.1748 | 41.49 | 2 | 289.1 | 4.0 |
| 0 1 5 | 2.1745 | 41.49 | 2 | 340.0 | 5.5 |
| 0 2 −5 | 2.1269 | 42.47 | 2 | 333.9 | 5.0 |
| 1 3 −4 | 2.1075 | 42.88 | 2 | 156.1 | 1.1 |
| 1 4 −2 | 2.1038 | 42.96 | 2 | 208.6 | 1.9 |
| −1 1 5 | 2.1029 | 42.97 | 2 | 186.4 | 1.5 |
| 0 4 −3 | 2.0963 | 43.12 | 2 | 259.5 | 2.9 |
| 2 2 −3 | 2.0898 | 43.26 | 2 | 252.0 | 2.7 |
| 1 4 1 | 2.0626 | 43.86 | 2 | 178.3 | 1.3 |
| 1 2 4 | 2.0574 | 43.97 | 2 | 349.0 | 5.1 |
| 2 0 −4 | 2.0539 | 44.05 | 2 | 245.9 | 2.5 |
| −2 2 3 | 2.0260 | 44.69 | 2 | 258.9 | 2.7 |
| 2 3 −1 | 2.0152 | 44.95 | 2 | 199.8 | 1.6 |
| −1 4 2 | 2.0125 | 45.01 | 2 | 272.4 | 2.9 |
| −2 3 1 | 2.0028 | 45.24 | 2 | 217.8 | 1.8 |
| 0 2 5 | 1.9897 | 45.55 | 2 | 293.2 | 3.3 |
| −2 1 4 | 1.9867 | 45.63 | 2 | 175.5 | 1.2 |
| 1 −3 4 | 1.9711 | 46.01 | 2 | 364.0 | 5.0 |
| −1 2 5 | 1.9364 | 46.88 | 2 | 261.7 | 2.5 |
| 0 3 −5 | 1.9298 | 47.05 | 2 | 275.1 | 2.7 |
| 2 2 −4 | 1.9214 | 47.27 | 2 | 257.4 | 2.3 |
| 0 0 6 | 1.8992 | 47.86 | 2 | 196.6 | 1.3 |
| 2 3 −3 | 1.8876 | 48.17 | 2 | 291.4 | 2.9 |
| 2 −3 2 | 1.8738 | 48.55 | 2 | 395.2 | 5.2 |
| 1 3 −5 | 1.8722 | 48.59 | 2 | 274.1 | 2.5 |
| 0 1 6 | 1.8325 | 49.71 | 2 | 265.6 | 2.2 |
| 0 2 −6 | 1.8178 | 50.14 | 2 | 276.6 | 2.4 |
| −2 3 3 | 1.8177 | 50.15 | 2 | 302.2 | 2.8 |
| 2 3 2 | 1.7957 | 50.80 | 2 | 527.5 | 8.3 |
| 0 3 5 | 1.7794 | 51.30 | 2 | 231.3 | 1.6 |
| 0 5 −3 | 1.7610 | 51.88 | 2 | 292.3 | 2.4 |
| 0 4 −5 | 1.7197 | 53.22 | 2 | 215.1 | 1.2 |
| 3 −1 0 | 1.7017 | 53.83 | 2 | 211.0 | 1.2 |
| −2 3 4 | 1.6845 | 54.43 | 2 | 229.0 | 1.3 |
| 2 4 −3 | 1.6795 | 54.60 | 2 | 259.6 | 1.7 |
| 2 −4 2 | 1.6711 | 54.90 | 2 | 428.1 | 4.6 |
| 0 5 3 | 1.6445 | 55.86 | 2 | 335.5 | 2.7 |
| 1 4 4 | 1.6163 | 56.93 | 2 | 254.4 | 1.5 |
| −2 4 3 | 1.6141 | 57.01 | 2 | 209.7 | 1.0 |
| 2 4 2 | 1.5975 | 57.66 | 2 | 223.6 | 1.1 |
| 0 3 6 | 1.5708 | 58.73 | 2 | 261.3 | 1.5 |
| 2 1 5 | 1.5691 | 58.80 | 2 | 244.3 | 1.3 |
| 2 −2 5 | 1.5570 | 59.30 | 2 | 263.4 | 1.5 |
| −1 4 5 | 1.5537 | 59.44 | 2 | 262.7 | 1.4 |
| 0 4 −6 | 1.5494 | 59.62 | 2 | 255.7 | 1.4 |
| 2 5 −1 | 1.5387 | 60.08 | 2 | 279.9 | 1.6 |
| −2 5 1 | 1.5295 | 60.48 | 2 | 273.5 | 1.5 |
| 1 −6 1 | 1.5155 | 61.10 | 2 | 449.3 | 4.0 |
| 1 6 −2 | 1.5039 | 61.62 | 2 | 323.9 | 2.0 |
| 1 6 1 | 1.4732 | 63.05 | 2 | 440.2 | 3.6 |
| −1 6 2 | 1.4531 | 64.03 | 2 | 304.4 | 1.6 |
| 3 2 3 | 1.4114 | 66.16 | 2 | 274.1 | 1.2 |
| 3 −3 3 | 1.3792 | 67.91 | 2 | 291.5 | 1.3 |
| 1 −6 4 | 1.3661 | 68.65 | 2 | 255.5 | 1.0 |
| 0 7 0 | 1.3576 | 69.14 | 2 | 333.3 | 1.7 |

## Limits

As a test, six supercells were drawn from the harmonic phonons' own distribution of displacements, with zero-point motion. This is the rms force that the harmonic constants miss in them, as a share of the whole, at the first of 100, 300 and 600 K where it passes 40%. A large share need not shift an element's mean frequency much.

| T (K) | All atoms of S53 | Pd | Fr |
| --- | --- | --- | --- |
| 300 | 31% | 28% | 43% |

Texture, absorption, anomalous scattering and diffuse scattering are left out. No thermal expansion could be calculated for S53, so its cell is the static one, and a warm sample's lines would shift. With the force constants interpolated between the supercell's own wave vectors, S53 has imaginary modes down to 0.27i THz, which are left out of any sum that meets them. At q = (1/2, 1/2, 1/2) in the conventional cell's reciprocal axes, interpolation gives 0.27i THz, and a supercell that holds that wave vector gives 0.26i THz. So the potential has a weak instability there, and values that hang on the lowest modes are unsure. For Fr in S53 43% of the rms force isn't harmonic at 300 K, so that element's motion is rough from there. No neutron scattering length is tabulated for Fr in pymatgen, so there is no neutron pattern.


DFT did not finish relaxing S53, so its peaks' angles, and their shifts in PET-MAD's cell, are for a cell that isn't at DFT's
  minimum.